# Thermoelectric transport: Rb3Li2Tl2Ag2Sb9O27, polymorph F1

The bands are VASP's, in r²SCAN, with a Hubbard U where the polymorph has one.

The nominal charges in Rb3Li2Tl2Ag2Sb9O27 are Rb +1, Li +1, Tl +1, Ag +1, Sb +5 and O -2.

## Thermoelectric transport in Rb3Li2Tl2Ag2Sb9O27 (F1)

The values are those of one ordering, F1-1, which stands for 78% of the polymorph at 300 K. The other orderings are left out, and so is the scattering by disorder. The bands, and any rates of scattering, are those of the calculation of the carriers.

### From the bands alone

The Seebeck coefficient S is the mean entropy that a carrier takes with it, over its charge. It depends on how the time between collisions changes with energy, and not on its size, so with few carriers, all of one kind, the bands nearly settle it. Rigid bands are filled to each doping. Two simple models show how much it hangs on the scattering: one time for all carriers, and a rate in proportion to the density of states, as sound waves give. σ/τ is the conductivity for each second of that one time. A mean S is tr(σS)/tr σ, in which each direction counts by its conductivity, so off-diagonal terms can put it outside the three entries shown. The second model's rate can turn the sign of S, which is that model's doing and no prediction. Where heat excites about as many carriers as the doping gives, electrons and holes cancel in S, which then hangs on the gap and on the ratio of their times.

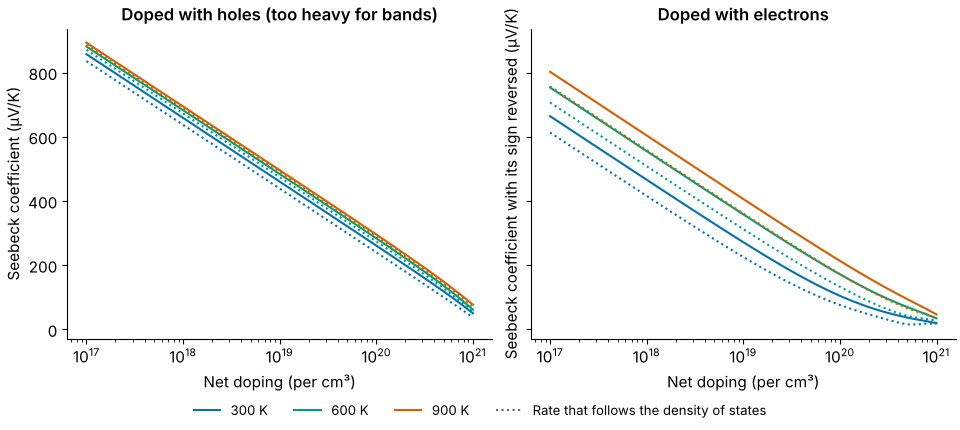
The Seebeck coefficient of Rb3Li2Tl2Ag2Sb9O27 (F1) from its bands alone, for grains side by side. Solid lines give every carrier the same time between collisions, and dotted ones a rate of scattering in proportion to the density of states. Where the carriers are too heavy for bands, the values are only formal.

With holes, which are too heavy for band transport, so that these are formal values, BoltzTraP2's sums give the following, with S in μV/K:

| T (K) | Net doping per cm³ | Fermi level into the band (eV) | S xx | S yy | S zz | Mean S | Mean S in the second model | σ/τ (S/(m s)) |
| --- | --- | --- | --- | --- | --- | --- | --- | --- |
| 300 | 10¹⁷ | −0.213 | +849 | +861 | +868 | +857 | +835 | 4.06×10¹⁴ |
| 300 | 3×10¹⁷ | −0.185 | +754 | +766 | +773 | +763 | +741 | 1.22×10¹⁵ |
| 300 | 10¹⁸ | −0.154 | +651 | +663 | +669 | +659 | +637 | 4.06×10¹⁵ |
| 300 | 3×10¹⁸ | −0.125 | +556 | +568 | +575 | +564 | +542 | 1.22×10¹⁶ |
| 300 | 10¹⁹ | −0.094 | +452 | +464 | +472 | +460 | +439 | 4.05×10¹⁶ |
| 300 | 3×10¹⁹ | −0.065 | +357 | +369 | +378 | +365 | +344 | 1.21×10¹⁷ |
| 300 | 10²⁰ | −0.032 | +253 | +265 | +279 | +261 | +240 | 3.92×10¹⁷ |
| 300 | 3×10²⁰ | +0.002 | +156 | +168 | +195 | +164 | +145 | 1.09×10¹⁸ |
| 300 | 10²¹ | +0.053 | +44 | +52 | +99 | +50 | +38 | 2.65×10¹⁸ |
| 600 | 10¹⁷ | −0.469 | +877 | +882 | +949 | +881 | +871 | 2.44×10¹⁴ |
| 600 | 3×10¹⁷ | −0.412 | +782 | +788 | +855 | +786 | +776 | 7.32×10¹⁴ |
| 600 | 10¹⁸ | −0.349 | +678 | +684 | +751 | +683 | +672 | 2.44×10¹⁵ |
| 600 | 3×10¹⁸ | −0.293 | +584 | +589 | +656 | +588 | +578 | 7.31×10¹⁵ |
| 600 | 10¹⁹ | −0.230 | +480 | +485 | +553 | +484 | +474 | 2.43×10¹⁶ |
| 600 | 3×10¹⁹ | −0.173 | +385 | +390 | +458 | +389 | +379 | 7.25×10¹⁶ |
| 600 | 10²⁰ | −0.109 | +279 | +285 | +356 | +284 | +274 | 2.36×10¹⁷ |
| 600 | 3×10²⁰ | −0.046 | +180 | +185 | +264 | +184 | +175 | 6.57×10¹⁷ |
| 600 | 10²¹ | +0.037 | +59 | +61 | +173 | +61 | +55 | 1.62×10¹⁸ |
| 900 | 10¹⁷ | −0.733 | +889 | +892 | +1062 | +893 | +886 | 1.67×10¹⁴ |
| 900 | 3×10¹⁷ | −0.648 | +794 | +798 | +968 | +798 | +791 | 5.02×10¹⁴ |
| 900 | 10¹⁸ | −0.554 | +691 | +694 | +864 | +694 | +687 | 1.67×10¹⁵ |
| 900 | 3×10¹⁸ | −0.469 | +596 | +599 | +769 | +600 | +593 | 5.02×10¹⁵ |
| 900 | 10¹⁹ | −0.375 | +492 | +495 | +666 | +496 | +489 | 1.67×10¹⁶ |
| 900 | 3×10¹⁹ | −0.290 | +397 | +400 | +572 | +401 | +394 | 4.97×10¹⁶ |
| 900 | 10²⁰ | −0.194 | +292 | +295 | +470 | +295 | +289 | 1.62×10¹⁷ |
| 900 | 3×10²⁰ | −0.103 | +193 | +196 | +381 | +197 | +190 | 4.53×10¹⁷ |
| 900 | 10²¹ | +0.016 | +73 | +74 | +298 | +77 | +71 | 1.14×10¹⁸ |

With four different tenths of the k-points left out of the fit, the mean S at 300 K and 10¹⁹ holes per cm³ is +460.2, +460.1, +460.1 and +460.2.

With electrons, BoltzTraP2's sums give the following, with S in μV/K:

| T (K) | Net doping per cm³ | Fermi level into the band (eV) | S xx | S yy | S zz | Mean S | Mean S in the second model | σ/τ (S/(m s)) |
| --- | --- | --- | --- | --- | --- | --- | --- | --- |
| 300 | 10¹⁷ | −0.134 | −662 | −660 | −674 | −664 | −613 | 3.86×10¹⁵ |
| 300 | 3×10¹⁷ | −0.106 | −567 | −566 | −579 | −569 | −519 | 1.16×10¹⁶ |
| 300 | 10¹⁸ | −0.074 | −464 | −462 | −476 | −466 | −416 | 3.86×10¹⁶ |
| 300 | 3×10¹⁸ | −0.045 | −370 | −369 | −382 | −372 | −323 | 1.16×10¹⁷ |
| 300 | 10¹⁹ | −0.010 | −270 | −268 | −281 | −272 | −225 | 3.85×10¹⁷ |
| 300 | 3×10¹⁹ | +0.028 | −184 | −182 | −192 | −185 | −145 | 1.15×10¹⁸ |
| 300 | 10²⁰ | +0.090 | −106 | −104 | −106 | −104 | −76 | 3.80×10¹⁸ |
| 300 | 3×10²⁰ | +0.196 | −55 | −59 | −44 | −53 | −32 | 1.12×10¹⁹ |
| 300 | 10²¹ | +0.420 | −20 | −25 | −3 | −19 | −18 | 3.12×10¹⁹ |
| 600 | 10¹⁷ | −0.323 | −756 | −756 | −751 | −754 | −707 | 3.79×10¹⁵ |
| 600 | 3×10¹⁷ | −0.267 | −661 | −662 | −657 | −659 | −612 | 1.14×10¹⁶ |
| 600 | 10¹⁸ | −0.204 | −557 | −558 | −553 | −555 | −508 | 3.79×10¹⁶ |
| 600 | 3×10¹⁸ | −0.147 | −463 | −464 | −458 | −461 | −414 | 1.14×10¹⁷ |
| 600 | 10¹⁹ | −0.082 | −361 | −361 | −355 | −358 | −312 | 3.78×10¹⁷ |
| 600 | 3×10¹⁹ | −0.018 | −269 | −270 | −262 | −266 | −223 | 1.13×10¹⁸ |
| 600 | 10²⁰ | +0.067 | −175 | −178 | −162 | −171 | −133 | 3.74×10¹⁸ |
| 600 | 3×10²⁰ | +0.185 | −103 | −109 | −78 | −97 | −64 | 1.09×10¹⁹ |
| 600 | 10²¹ | +0.418 | −36 | −45 | −6 | −35 | −27 | 3.02×10¹⁹ |
| 900 | 10¹⁷ | −0.534 | −807 | −812 | −787 | −802 | −757 | 3.67×10¹⁵ |
| 900 | 3×10¹⁷ | −0.448 | −712 | −718 | −693 | −708 | −662 | 1.10×10¹⁶ |
| 900 | 10¹⁸ | −0.355 | −609 | −614 | −589 | −604 | −558 | 3.67×10¹⁶ |
| 900 | 3×10¹⁸ | −0.269 | −514 | −520 | −494 | −509 | −464 | 1.10×10¹⁷ |
| 900 | 10¹⁹ | −0.174 | −411 | −416 | −391 | −406 | −361 | 3.67×10¹⁷ |
| 900 | 3×10¹⁹ | −0.083 | −318 | −324 | −296 | −313 | −269 | 1.10×10¹⁸ |
| 900 | 10²⁰ | +0.029 | −219 | −226 | −194 | −213 | −172 | 3.62×10¹⁸ |
| 900 | 3×10²⁰ | +0.165 | −136 | −144 | −102 | −130 | −95 | 1.05×10¹⁹ |
| 900 | 10²¹ | +0.413 | −49 | −57 | −14 | −46 | −33 | 2.87×10¹⁹ |

With four different tenths of the k-points left out of the fit, the mean S at 300 K and 10¹⁹ electrons per cm³ is −270.9, −273.0, −269.5 and −271.7.

### With calculated scattering

The power factor S²σ needs the time between collisions, which the calculation of the mobility gave state by state. The figure of merit is zT = S²σT/(κₑ + κₗ), where κₑ is the heat that the carriers conduct and κₗ the lattice's. The means are for grains side by side, which is the most that a polycrystal can conduct. In their Seebeck coefficient each direction counts by its conductivity, whereas AMSET's printout, shown with the mobility, has the plain mean. By convention here, the highest power factor is sought only where the Seebeck coefficient is at least 100 μV/K in size, and the highest zT at any doping. L = κₑ/σT is the Lorenz number, which tends to π²k²/3e² in a metal. The lattice's conductivity is the polymorph's mean from its phonons in the learned potential, with that calculation's limits, which grow when it is hot: 2.7 W/(m K) at 300 K, 2.0 W/(m K) at 600 K and 1.7 W/(m K) at 900 K.

With electrons at 300 K, the tensors that AMSET returned give:

| Electrons per cm³ | σ (S/cm) | S (μV/K) | S²σ (μW/(cm K²)) | κₑ (W/(m K)) | L (10⁻⁸ V²/K²) | zT |
| --- | --- | --- | --- | --- | --- | --- |
| 3×10¹⁷ | 0.566 | −517 | 0.151 | 2.58×10⁻⁴ | 1.52 | 0.0017 |
| 10¹⁸ | 1.80 | −417 | 0.314 | 8.41×10⁻⁴ | 1.55 | 0.0035 |
| 3×10¹⁸ | 5.08 | −328 | 0.546 | 0.00246 | 1.61 | 0.0061 |
| 10¹⁹ | 15.3 | −235 | 0.842 | 0.00794 | 1.73 | 0.0094 |
| 3×10¹⁹ | 40.2 | −162 | 1.05 | 0.0227 | 1.88 | 0.012 |
| 10²⁰ | 122 | −98 | 1.17 | 0.0718 | 1.97 | 0.013 |
| 3×10²⁰ | 354 | −50 | 0.900 | 0.213 | 2.00 | 0.0093 |

The power factor peaks, between those rows, at 1.17 μW/(cm K²), with 9.0×10¹⁹ electrons per cm³ and S = −103 μV/K. The coarser mesh gives 1.19. The figure of merit peaks, between those rows, at 0.0127, with 8.5×10¹⁹ electrons per cm³ and S = −106 μV/K. The coarser mesh gives 0.0130. The best row has zT = 1.17×10⁻⁴ W/(m K²) × 300 K / (0.0718 + 2.69) W/(m K) = 0.013.

With electrons at 600 K, the tensors that AMSET returned give:

| Electrons per cm³ | σ (S/cm) | S (μV/K) | S²σ (μW/(cm K²)) | κₑ (W/(m K)) | L (10⁻⁸ V²/K²) | zT |
| --- | --- | --- | --- | --- | --- | --- |
| 3×10¹⁷ | 0.206 | −639 | 0.0841 | 2.30×10⁻⁴ | 1.86 | 0.0025 |
| 10¹⁸ | 0.679 | −537 | 0.196 | 7.58×10⁻⁴ | 1.86 | 0.0058 |
| 3×10¹⁸ | 2.01 | −444 | 0.396 | 0.00224 | 1.86 | 0.012 |
| 10¹⁹ | 6.50 | −345 | 0.772 | 0.00730 | 1.87 | 0.023 |
| 3×10¹⁹ | 18.8 | −257 | 1.24 | 0.0213 | 1.89 | 0.036 |
| 10²⁰ | 60.0 | −168 | 1.70 | 0.0683 | 1.90 | 0.049 |
| 3×10²⁰ | 172 | −97 | 1.61 | 0.200 | 1.94 | 0.043 |

The power factor peaks, between those rows, at 1.76 μW/(cm K²), with 1.6×10²⁰ electrons per cm³ and S = −137 μV/K. The coarser mesh gives 1.78. The figure of merit peaks, between those rows, at 0.0495, with 1.4×10²⁰ electrons per cm³ and S = −145 μV/K. The coarser mesh gives 0.0501. The best row has zT = 1.70×10⁻⁴ W/(m K²) × 600 K / (0.0683 + 2.03) W/(m K) = 0.049.

With electrons at 900 K, the tensors that AMSET returned give:

| Electrons per cm³ | σ (S/cm) | S (μV/K) | S²σ (μW/(cm K²)) | κₑ (W/(m K)) | L (10⁻⁸ V²/K²) | zT |
| --- | --- | --- | --- | --- | --- | --- |
| 3×10¹⁷ | 0.129 | −698 | 0.0629 | 1.96×10⁻⁴ | 1.69 | 0.0033 |
| 10¹⁸ | 0.428 | −595 | 0.152 | 6.50×10⁻⁴ | 1.69 | 0.0079 |
| 3×10¹⁸ | 1.28 | −501 | 0.321 | 0.00194 | 1.69 | 0.017 |
| 10¹⁹ | 4.19 | −399 | 0.669 | 0.00636 | 1.68 | 0.035 |
| 3×10¹⁹ | 12.3 | −308 | 1.17 | 0.0187 | 1.68 | 0.060 |
| 10²⁰ | 39.6 | −212 | 1.77 | 0.0602 | 1.69 | 0.089 |
| 3×10²⁰ | 112 | −130 | 1.89 | 0.171 | 1.70 | 0.089 |
| 10²¹ | 300 | −49 | 0.725 | 0.457 | 1.69 | 0.030 |

The power factor peaks, between those rows, at 1.96 μW/(cm K²), with 2.1×10²⁰ electrons per cm³ and S = −155 μV/K. The coarser mesh gives 1.98. The figure of merit peaks, between those rows, at 0.0952, with 1.8×10²⁰ electrons per cm³ and S = −165 μV/K. The coarser mesh gives 0.0960. The best row has zT = 1.89×10⁻⁴ W/(m K²) × 900 K / (0.171 + 1.74) W/(m K) = 0.089.

A later zT, with the recalculated κₗ, replaces these, and the figure still shows the first.

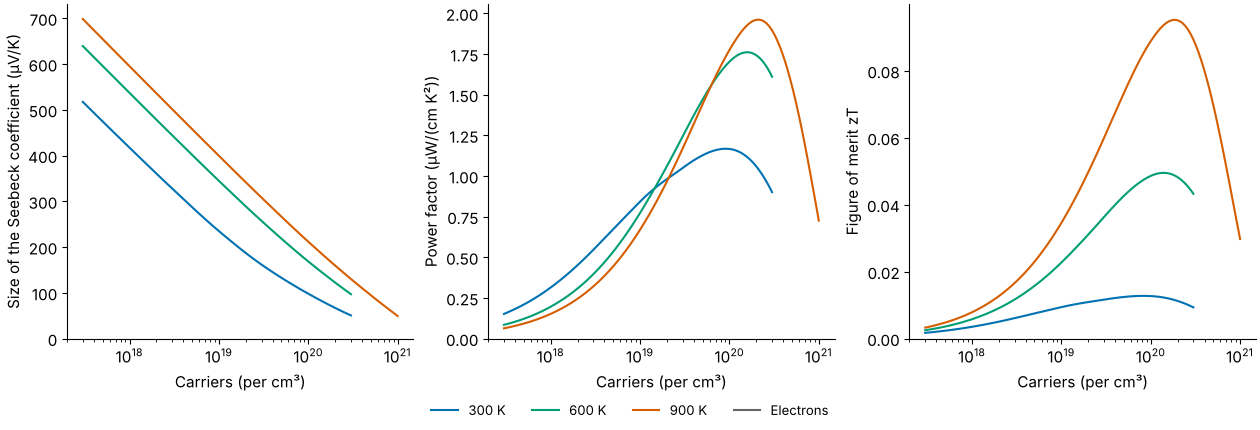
The Seebeck coefficient, power factor and figure of merit of Rb3Li2Tl2Ag2Sb9O27 (F1) against doping, for grains side by side, with calculated scattering rates. Each curve ends at 10²¹ per cm³, or sooner where the Fermi level lies too deep in the band for these sums. The free path is too short for the Boltzmann equation for electrons at 900 K.

### Limits

The error bar on a Seebeck coefficient from the bands alone is its largest change when a tenth of the k-points is left out of the fit. An error bar on a value with calculated scattering is its change on a coarser mesh. That covers the sampling alone, and not the functional or the model. The electrons' coupling to polar phonons is α = 2.8, and AMSET's rates are only of the first order in it, so their mobility from the Boltzmann equation is rough. At 900 K the electrons' free path is no more than an atomic spacing, so the Boltzmann equation fails there, with all that rests on it. Spin–orbit coupling is left out of F1-1, though heavy elements make up much of a band edge in the run that relaxed the cell, so that side's mass is uncertain. No power factor is given for holes. The holes' conductivity mass is over 3 electron masses, so they would go only about an atomic spacing between collisions, and band transport doesn't describe them. The holes are so heavy that they may hop, and the Seebeck coefficient of a band then doesn't apply. The error bar on zT also has that of the lattice's conductivity, 15% at 300 K and taken as the same share when hot, added in quadrature. A power factor is only as good as the mobility, whose limits it shares, and so is zT. The bands are taken as rigid, and as they are at 0 K. Whether the crystal can be doped so far, or survives these temperatures, isn't decided here.
